# Raman spectra of a single crystal: YScAl16Hg2O28, polymorph F2

The nominal charges in YScAl16Hg2O28 are Y +3, Sc +3, Al +3, Hg +1 and O -2.

The state of this polymorph that was run is F2-1.

The modes are from r²SCAN+rVV10, and the response to a field from r²SCAN, in our DFT code.

A single crystal shows a mode's Raman tensor entry by entry. With the laser polarised along i and the analyser along j, a line's area goes as the square of the entry ij, summed over a degenerate mode's partners, times (ν₀ − ν)⁴ (n + 1)/ν, as in a powder. The tensors are those calculated for the Raman spectrum, in the Cartesian axes of the relaxed cell, and are printed in its log.

The largest area is that of the mode at 28 cm⁻¹ (A) in the geometry yy, where the squared entry is 0.9174 Å⁴/amu. With that as 100, at 532 nm and 300 K, the areas are:

| cm⁻¹ | Symmetry | xx | yy | zz | yz | xz | xy |
| --- | --- | --- | --- | --- | --- | --- | --- |
| 27.8 | A | 1.3 | 100.0 | 3.7 | 0.0 | 0.8 | 16.1 |
| 49.0 | A | 0.8 | 18.5 | 6.6 | 6.6 | 0.0 | 0.1 |
| 59.9 | A | 0.3 | 2.1 | 0.0 | 0.7 | 0.0 | 3.1 |
| 62.9 | A | 0.1 | 2.8 | 0.6 | 0.1 | 0.0 | 1.2 |
| 83.0 | A | 0.0 | 0.2 | 0.1 | 0.0 | 0.1 | 0.6 |
| 97.0 | A | 0.0 | 0.3 | 0.1 | 0.0 | 0.0 | 0.1 |
| 120.4 | A | 0.1 | 6.0 | 0.3 | 0.1 | 0.0 | 0.0 |
| 126.9 | A | 0.2 | 0.0 | 0.0 | 0.0 | 0.2 | 0.0 |
| 139.0 | A | 0.0 | 2.6 | 0.0 | 0.5 | 0.0 | 0.0 |
| 151.5 | A | 0.0 | 6.3 | 0.2 | 0.0 | 0.0 | 0.0 |
| 161.6 | A | 0.7 | 27.5 | 0.5 | 0.0 | 0.0 | 0.2 |
| 170.8 | A | 0.0 | 0.3 | 0.0 | 0.0 | 0.1 | 0.1 |
| 175.0 | A | 0.3 | 5.7 | 0.0 | 0.1 | 0.0 | 0.1 |
| 181.1 | A | 0.0 | 1.8 | 0.0 | 0.0 | 0.1 | 0.0 |
| 197.6 | A | 0.2 | 0.5 | 0.0 | 0.0 | 0.0 | 0.1 |
| 200.2 | A | 0.0 | 0.0 | 0.1 | 0.1 | 0.0 | 0.0 |
| 212.6 | A | 0.0 | 0.9 | 0.0 | 0.0 | 0.0 | 0.0 |
| 219.3 | A | 0.1 | 0.1 | 0.0 | 0.0 | 0.0 | 0.0 |
| 226.7 | A | 0.0 | 0.0 | 0.1 | 0.1 | 0.0 | 0.1 |
| 232.3 | A | 0.0 | 2.6 | 0.1 | 0.1 | 0.0 | 0.1 |
| 237.3 | A | 0.0 | 0.1 | 0.0 | 0.1 | 0.0 | 0.0 |
| 240.6 | A | 0.1 | 3.7 | 0.1 | 0.0 | 0.1 | 0.2 |
| 245.4 | A | 0.0 | 0.7 | 0.0 | 0.0 | 0.0 | 0.0 |
| 251.5 | A | 0.0 | 0.3 | 0.1 | 0.0 | 0.0 | 0.0 |
| 255.7 | A | 0.1 | 0.8 | 0.0 | 0.0 | 0.0 | 0.0 |
| 263.4 | A | 0.0 | 0.4 | 0.0 | 0.0 | 0.0 | 0.1 |
| 268.8 | A | 0.0 | 0.3 | 0.0 | 0.0 | 0.0 | 0.0 |
| 273.4 | A | 0.1 | 0.2 | 0.4 | 0.1 | 0.0 | 0.1 |
| 274.5 | A | 0.0 | 0.5 | 0.0 | 0.0 | 0.0 | 0.0 |
| 278.3 | A | 0.0 | 0.2 | 0.1 | 0.0 | 0.0 | 0.0 |
| 282.8 | A | 0.0 | 0.1 | 0.0 | 0.0 | 0.0 | 0.0 |
| 283.4 | A | 0.1 | 1.5 | 0.0 | 0.0 | 0.0 | 0.0 |
| 287.0 | A | 0.1 | 0.2 | 0.2 | 0.0 | 0.0 | 0.1 |
| 289.7 | A | 0.1 | 0.7 | 0.2 | 0.0 | 0.0 | 0.0 |
| 298.2 | A | 0.0 | 0.1 | 0.0 | 0.0 | 0.0 | 0.1 |
| 301.8 | A | 0.0 | 1.5 | 0.4 | 0.1 | 0.0 | 0.0 |
| 307.6 | A | 0.0 | 0.2 | 0.1 | 0.0 | 0.0 | 0.0 |
| 316.7 | A | 0.0 | 0.3 | 0.1 | 0.1 | 0.0 | 0.0 |
| 318.2 | A | 0.0 | 0.1 | 0.0 | 0.0 | 0.0 | 0.0 |
| 320.9 | A | 0.0 | 0.0 | 0.0 | 0.0 | 0.0 | 0.0 |
| 326.5 | A | 0.1 | 2.3 | 0.2 | 0.0 | 0.0 | 0.0 |
| 328.2 | A | 0.0 | 0.0 | 0.0 | 0.0 | 0.0 | 0.1 |
| 330.0 | A | 0.0 | 1.0 | 0.5 | 0.0 | 0.0 | 0.0 |
| 339.3 | A | 0.0 | 1.0 | 0.0 | 0.0 | 0.0 | 0.0 |
| 341.4 | A | 0.0 | 0.0 | 0.0 | 0.0 | 0.0 | 0.0 |
| 343.5 | A | 0.0 | 0.0 | 0.2 | 0.0 | 0.0 | 0.0 |
| 351.8 | A | 0.0 | 1.3 | 0.1 | 0.0 | 0.0 | 0.1 |
| 353.5 | A | 0.0 | 1.0 | 0.0 | 0.0 | 0.0 | 0.0 |
| 357.9 | A | 0.0 | 0.3 | 0.1 | 0.0 | 0.0 | 0.0 |
| 365.8 | A | 0.0 | 0.1 | 0.1 | 0.0 | 0.0 | 0.0 |
| 369.6 | A | 0.1 | 0.6 | 0.2 | 0.0 | 0.0 | 0.0 |
| 373.3 | A | 0.0 | 0.4 | 0.0 | 0.1 | 0.0 | 0.0 |
| 383.8 | A | 0.0 | 0.6 | 0.0 | 0.0 | 0.0 | 0.0 |
| 384.3 | A | 0.0 | 0.3 | 0.1 | 0.0 | 0.1 | 0.0 |
| 385.7 | A | 0.0 | 0.0 | 0.0 | 0.0 | 0.0 | 0.0 |
| 392.8 | A | 0.0 | 0.6 | 0.0 | 0.0 | 0.0 | 0.0 |
| 397.1 | A | 0.0 | 0.0 | 0.5 | 0.0 | 0.0 | 0.0 |
| 402.4 | A | 0.0 | 0.0 | 0.1 | 0.0 | 0.0 | 0.0 |
| 407.5 | A | 0.0 | 0.0 | 0.0 | 0.0 | 0.0 | 0.0 |
| 410.3 | A | 0.0 | 0.1 | 0.6 | 0.0 | 0.0 | 0.0 |
| 414.7 | A | 0.0 | 0.1 | 0.1 | 0.0 | 0.0 | 0.0 |
| 417.8 | A | 0.0 | 0.0 | 0.1 | 0.0 | 0.0 | 0.0 |
| 422.4 | A | 0.0 | 1.9 | 0.0 | 0.0 | 0.0 | 0.0 |
| 429.5 | A | 0.0 | 0.5 | 0.3 | 0.0 | 0.0 | 0.0 |
| 432.7 | A | 0.0 | 0.5 | 0.3 | 0.0 | 0.0 | 0.0 |
| 433.5 | A | 0.0 | 0.3 | 0.0 | 0.0 | 0.0 | 0.0 |
| 444.2 | A | 0.0 | 0.3 | 0.4 | 0.0 | 0.0 | 0.0 |
| 447.4 | A | 0.1 | 0.1 | 0.1 | 0.0 | 0.0 | 0.0 |
| 450.7 | A | 0.1 | 0.4 | 0.1 | 0.1 | 0.0 | 0.1 |
| 452.5 | A | 0.0 | 0.3 | 0.4 | 0.0 | 0.0 | 0.0 |
| 452.9 | A | 0.0 | 0.1 | 0.0 | 0.0 | 0.0 | 0.0 |
| 458.8 | A | 0.0 | 0.2 | 0.0 | 0.0 | 0.0 | 0.1 |
| 465.5 | A | 0.2 | 2.6 | 0.1 | 0.1 | 0.0 | 0.1 |
| 467.1 | A | 0.1 | 2.5 | 0.2 | 0.0 | 0.0 | 0.0 |
| 471.7 | A | 0.0 | 0.0 | 0.0 | 0.0 | 0.0 | 0.0 |
| 475.5 | A | 0.0 | 1.2 | 0.3 | 0.0 | 0.0 | 0.0 |
| 484.4 | A | 0.0 | 0.0 | 0.0 | 0.1 | 0.0 | 0.0 |
| 487.4 | A | 0.2 | 0.1 | 0.0 | 0.0 | 0.0 | 0.1 |
| 492.8 | A | 0.1 | 0.4 | 0.3 | 0.0 | 0.0 | 0.0 |
| 496.3 | A | 0.0 | 0.2 | 0.1 | 0.0 | 0.0 | 0.0 |
| 499.1 | A | 0.0 | 1.0 | 0.3 | 0.0 | 0.0 | 0.0 |
| 502.8 | A | 0.1 | 0.9 | 0.1 | 0.0 | 0.0 | 0.0 |
| 509.6 | A | 0.0 | 0.4 | 0.0 | 0.0 | 0.0 | 0.0 |
| 519.3 | A | 0.0 | 0.0 | 0.0 | 0.0 | 0.0 | 0.0 |
| 521.9 | A | 0.3 | 7.7 | 0.4 | 0.2 | 0.0 | 0.1 |
| 525.7 | A | 0.0 | 0.6 | 0.0 | 0.0 | 0.0 | 0.0 |
| 529.8 | A | 0.0 | 2.6 | 0.1 | 0.0 | 0.0 | 0.0 |
| 535.0 | A | 0.1 | 2.7 | 0.1 | 0.0 | 0.0 | 0.0 |
| 537.1 | A | 0.0 | 0.6 | 0.2 | 0.0 | 0.0 | 0.0 |
| 539.2 | A | 0.0 | 0.0 | 0.0 | 0.0 | 0.0 | 0.0 |
| 549.0 | A | 0.0 | 0.3 | 0.0 | 0.0 | 0.0 | 0.0 |
| 549.9 | A | 0.0 | 0.8 | 0.0 | 0.0 | 0.0 | 0.0 |
| 554.0 | A | 0.0 | 0.2 | 0.0 | 0.0 | 0.1 | 0.0 |
| 568.8 | A | 0.0 | 0.0 | 0.0 | 0.0 | 0.0 | 0.0 |
| 569.6 | A | 0.0 | 0.0 | 0.0 | 0.0 | 0.0 | 0.0 |
| 573.5 | A | 0.0 | 0.1 | 0.0 | 0.1 | 0.0 | 0.0 |
| 576.7 | A | 0.1 | 0.5 | 0.0 | 0.0 | 0.0 | 0.0 |
| 581.0 | A | 0.0 | 0.0 | 0.1 | 0.0 | 0.0 | 0.0 |
| 590.8 | A | 0.0 | 0.0 | 0.0 | 0.0 | 0.0 | 0.0 |
| 593.8 | A | 0.0 | 0.2 | 0.0 | 0.0 | 0.0 | 0.0 |
| 598.6 | A | 0.1 | 0.9 | 0.0 | 0.0 | 0.0 | 0.0 |
| 605.9 | A | 0.0 | 0.0 | 0.0 | 0.0 | 0.0 | 0.0 |
| 610.3 | A | 0.1 | 0.0 | 0.0 | 0.0 | 0.1 | 0.0 |
| 610.9 | A | 0.0 | 0.1 | 0.0 | 0.0 | 0.0 | 0.0 |
| 619.9 | A | 0.0 | 0.0 | 0.0 | 0.0 | 0.0 | 0.0 |
| 633.5 | A | 0.0 | 0.0 | 0.0 | 0.0 | 0.0 | 0.0 |
| 635.0 | A | 0.0 | 0.0 | 0.2 | 0.0 | 0.0 | 0.0 |
| 645.7 | A | 0.0 | 0.0 | 0.0 | 0.0 | 0.0 | 0.0 |
| 652.9 | A | 0.0 | 0.7 | 0.2 | 0.0 | 0.0 | 0.0 |
| 659.0 | A | 0.0 | 0.0 | 0.0 | 0.0 | 0.0 | 0.0 |
| 663.3 | A | 0.0 | 0.1 | 0.1 | 0.0 | 0.0 | 0.0 |
| 665.7 | A | 0.0 | 0.0 | 0.0 | 0.0 | 0.0 | 0.0 |
| 670.5 | A | 0.0 | 0.0 | 0.0 | 0.0 | 0.0 | 0.0 |
| 678.1 | A | 0.0 | 0.1 | 0.0 | 0.0 | 0.0 | 0.0 |
| 688.1 | A | 0.0 | 0.0 | 0.0 | 0.1 | 0.0 | 0.0 |
| 695.1 | A | 0.0 | 0.1 | 0.0 | 0.0 | 0.0 | 0.0 |
| 700.3 | A | 0.0 | 0.0 | 0.0 | 0.0 | 0.0 | 0.0 |
| 703.3 | A | 0.0 | 0.0 | 0.1 | 0.0 | 0.0 | 0.0 |
| 713.3 | A | 0.0 | 0.0 | 0.0 | 0.0 | 0.0 | 0.0 |
| 716.2 | A | 0.0 | 0.2 | 0.2 | 0.0 | 0.0 | 0.0 |
| 725.0 | A | 0.0 | 0.0 | 0.1 | 0.0 | 0.0 | 0.0 |
| 729.5 | A | 0.0 | 0.0 | 0.0 | 0.0 | 0.0 | 0.0 |
| 734.7 | A | 0.0 | 0.0 | 0.0 | 0.0 | 0.0 | 0.0 |
| 735.3 | A | 0.0 | 0.0 | 0.0 | 0.0 | 0.0 | 0.0 |
| 745.8 | A | 0.0 | 0.2 | 0.1 | 0.0 | 0.0 | 0.0 |
| 750.2 | A | 0.0 | 0.1 | 0.2 | 0.0 | 0.0 | 0.0 |
| 753.3 | A | 0.1 | 0.1 | 0.0 | 0.0 | 0.0 | 0.1 |
| 763.8 | A | 0.0 | 0.0 | 0.0 | 0.0 | 0.0 | 0.0 |
| 769.7 | A | 0.0 | 0.0 | 0.0 | 0.0 | 0.0 | 0.0 |
| 773.2 | A | 0.0 | 0.0 | 0.0 | 0.0 | 0.0 | 0.0 |
| 783.4 | A | 0.0 | 0.1 | 0.6 | 0.0 | 0.0 | 0.0 |
| 791.8 | A | 0.0 | 0.1 | 0.1 | 0.0 | 0.0 | 0.0 |
| 797.2 | A | 0.0 | 0.0 | 0.0 | 0.0 | 0.0 | 0.0 |
| 803.3 | A | 0.0 | 0.0 | 0.0 | 0.0 | 0.0 | 0.0 |
| 822.8 | A | 0.1 | 0.2 | 0.1 | 0.0 | 0.0 | 0.0 |
| 829.9 | A | 0.0 | 0.1 | 0.0 | 0.0 | 0.0 | 0.0 |
| 839.8 | A | 0.0 | 0.0 | 0.0 | 0.0 | 0.0 | 0.0 |
| 847.4 | A | 0.1 | 0.0 | 0.1 | 0.0 | 0.0 | 0.0 |
| 857.8 | A | 0.0 | 0.0 | 0.5 | 0.0 | 0.0 | 0.0 |
| 870.9 | A | 0.1 | 0.0 | 0.0 | 0.0 | 0.0 | 0.0 |
| 922.3 | A | 0.2 | 0.0 | 1.9 | 0.0 | 0.0 | 0.0 |

The polar modes' values are for transverse waves, and a geometry that makes a longitudinal or an oblique wave would shift them.

The Raman tensors are static ones, which hold for a laser well below the crystal's electronic transitions. On its k-mesh, r²SCAN+rVV10 gives 3.07 eV for both the gap and the smallest direct gap. The r²SCAN run for the field gives a gap of 3.07 eV on its own mesh. HSE06 gives 3.73 eV, on the mesh of its run in a field. The laser's 2.33 eV is 0.74 eV below the smallest calculated gap, where the approach to resonance can already strengthen some lines more than others.

These gaps are only a guide to where absorption starts, since semilocal functionals tend to make gaps too small, a k-mesh can miss the band edges, and excitons are left out. The modes' frequencies and symmetries don't depend on the laser, but the strengths are those of scattering far from resonance, and a spectrum measured with this laser may have different ones.

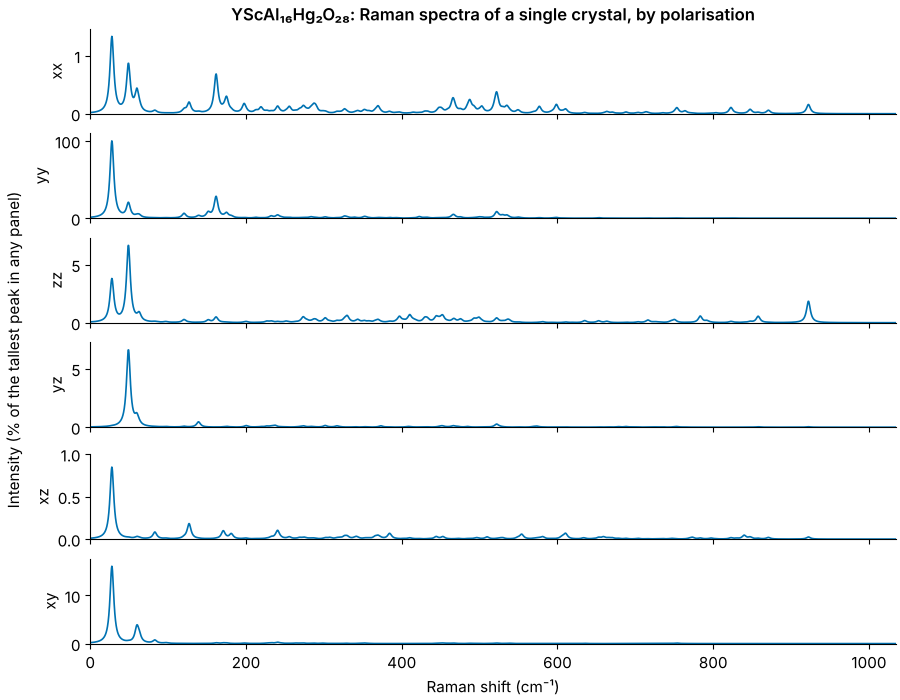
The Raman spectra of a single crystal of polymorph F2 of YScAl16Hg2O28 at 532 nm and 300 K, with resonance left out. Each panel's two letters are the Cartesian axes along which the incoming and the scattered light are polarised, and each has its own scale. Lines are drawn 6 cm⁻¹ wide.
